# Isotope shifts of the vibrations: Mg2SbP3O12, polymorph F1

The nominal charges in Mg2SbP3O12 are Mg +2, Sb +5, P +5 and O -2.

The state of this polymorph that was run is F2-1.

The modes are from r²SCAN+rVV10, in our DFT code.

Changing an isotope changes the masses and leaves the force constants alone, so the shifts show which atoms each line belongs to. The dynamical matrix was built again from the force constants that were calculated for the vibrations at Γ, with each of the elements below in turn given another mass, and modes were paired by the overlap of their eigenvectors. A star marks a pair whose squared overlap is under 0.7, where the new mass mixes neighbouring modes and the shift means little. The masses are physical constants.

| Element | Usual mass (amu) | Substituted mass (amu) |
| --- | --- | --- |
| O | 15.999 | 17.999 |
| Mg | 24.305 | 25.983 |
| Sb | 121.760 | 122.904 |

| cm⁻¹ | Symmetry | O's share (%), and shift with ¹⁸O (cm⁻¹) | Mg's share (%), and shift with ²⁶Mg (cm⁻¹) | Sb's share (%), and shift with ¹²³Sb (cm⁻¹) |
| --- | --- | --- | --- | --- |
| 141.8 | Ag | 27, -2.39 | 9, -0.48 | 57, -0.38 |
| 145.0 | Ag | 23, -2.13 | 14, -0.75 | 49, -0.33 |
| 146.4 | Au | 18, -1.73 | 52, -2.64 | 18, -0.13 |
| 156.4 | Au | 49, -4.75 | 29, -1.59 | 14, -0.10 |
| 159.9 | Ag | 53, -5.51 | 3, -0.17 | 23, -0.18 |
| 164.9 | Ag | 38, -3.49 | 4, -0.26 | 45, -0.34 |
| 166.2 | Au | 56, -5.59 | 20, -1.34 | 3, -0.02 |
| 169.9 | Ag | 69, -6.67 | 10, -0.65 | 3, -0.02 |
| 172.1 | Au | 53, -5.90 | 23, -1.33 | 6, -0.05 |
| 174.9 | Au | 67, -6.77 | 17, -0.88 | 2, -0.02 |
| 180.9 | Ag | 65, -7.19 | 7, -0.70 | 4, -0.03 |
| 182.8 | Ag | 59, -6.32 | 19, -0.85 | 5, -0.04 |
| 184.6 | Au | 67, -7.70 | 9, -0.66* | 16, -0.15 |
| 185.4 | Au | 51, -4.87 | 18, -1.12* | 22, -0.18 |
| 195.9 | Au | 40, -4.92 | 41, -2.66 | 14, -0.13 |
| 206.5 | Au | 54, -6.77 | 28, -2.03 | 1, -0.01 |
| 216.4 | Ag | 64, -8.94 | 10, -0.79 | 14, -0.14 |
| 217.3 | Au | 42, -5.44 | 37, -2.57 | 7, -0.07 |
| 220.6 | Ag | 75, -8.82 | 10, -0.77 | 3, -0.03 |
| 225.5 | Ag | 75, -9.83 | 9, -0.64 | 3, -0.04 |
| 231.0 | Au | 72, -9.83 | 19, -1.50 | 4, -0.04 |
| 238.4 | Ag | 62, -9.77 | 26, -2.63 | 2, -0.02 |
| 240.9 | Au | 77, -11.00 | 14, -1.33 | 4, -0.04 |
| 244.1 | Ag | 60, -8.24 | 26, -1.84 | 1, -0.01 |
| 244.3 | Au | 44, -5.81 | 42, -3.32 | 6, -0.07 |
| 252.7 | Ag | 63, -8.99 | 15, -0.93 | 2, -0.02 |
| 257.3 | Au | 59, -9.14 | 25, -2.13 | 3, -0.04 |
| 260.8 | Ag | 80, -11.94 | 0, -0.03 | 1, -0.01 |
| 269.5 | Au | 84, -12.56 | 11, -0.94 | 0, 0.00 |
| 280.3 | Ag | 76, -12.34 | 2, -0.19 | 6, -0.08 |
| 283.1 | Au | 45, -8.25 | 42, -4.18 | 8, -0.10 |
| 293.7 | Au | 62, -10.79 | 16, -1.75 | 2, -0.03 |
| 293.9 | Ag | 70, -12.42 | 11, -1.49 | 4, -0.06 |
| 295.2 | Ag | 66, -10.53 | 12, -0.63 | 7, -0.09 |
| 299.9 | Au | 56, -9.04 | 33, -2.97 | 7, -0.10 |
| 309.3 | Ag | 81, -14.39 | 4, -0.44 | 10, -0.14 |
| 311.9 | Au | 63, -11.31 | 25, -2.43 | 3, -0.04 |
| 318.3 | Au | 68, -12.83 | 14, -1.44 | 9, -0.13 |
| 328.6 | Ag | 64, -12.31 | 24, -2.47 | 4, -0.07 |
| 331.1 | Au | 63, -11.39 | 24, -2.45 | 8, -0.12 |
| 337.6 | Ag | 78, -15.13 | 4, -0.55 | 11, -0.17 |
| 339.8 | Au | 63, -12.80 | 26, -3.61 | 9, -0.14 |
| 348.7 | Ag | 80, -16.29 | 9, -1.17 | 4, -0.06 |
| 349.9 | Au | 49, -9.67 | 47, -4.82 | 2, -0.04 |
| 355.9 | Ag | 85, -17.12 | 8, -0.89 | 2, -0.03 |
| 374.3 | Au | 71, -15.24 | 18, -2.13 | 6, -0.10 |
| 383.1 | Ag | 85, -18.56 | 4, -0.51 | 7, -0.12 |
| 393.9 | Ag | 85, -19.33 | 6, -0.77 | 1, -0.01 |
| 398.2 | Au | 58, -13.40 | 36, -4.80 | 2, -0.04 |
| 419.1 | Au | 71, -17.35 | 26, -3.70 | 1, -0.01 |
| 444.0 | Au | 46, -13.36 | 43, -6.45 | 7, -0.15 |
| 445.1 | Ag | 93, -23.80 | 3, -0.42 | 0, -0.01 |
| 453.2 | Ag | 80, -21.10 | 5, -0.73 | 4, -0.09 |
| 458.4 | Au | 78, -21.65 | 11, -1.73 | 1, -0.02 |
| 461.1 | Au | 81, -21.08 | 3, -0.35 | 9, -0.19 |
| 466.2 | Au | 85, -20.03* | 10, -1.33 | 0, 0.00 |
| 467.3 | Ag | 84, -22.71 | 9, -1.35 | 0, 0.00 |
| 494.2 | Au | 70, -19.32 | 26, -3.89 | 1, -0.03 |
| 496.3 | Ag | 88, -25.25 | 2, -0.34 | 3, -0.08 |
| 505.8 | Ag | 90, -26.14 | 1, -0.23 | 0, -0.01 |
| 513.9 | Ag | 78, -22.54 | 17, -2.63 | 2, -0.04 |
| 518.2 | Au | 80, -24.95 | 10, -2.06 | 1, -0.02 |
| 525.7 | Ag | 73, -22.16 | 2, -0.33 | 0, 0.00 |
| 529.0 | Au | 60, -16.72* | 21, -3.30 | 2, -0.05 |
| 529.7 | Au | 70, -22.53* | 5, -0.70 | 0, -0.01 |
| 535.4 | Ag | 79, -24.07 | 2, -0.27 | 0, -0.01 |
| 537.1 | Au | 71, -21.37 | 5, -0.78 | 1, -0.02 |
| 548.1 | Au | 73, -22.93 | 7, -1.18 | 1, -0.03 |
| 553.8 | Ag | 68, -21.92 | 0, -0.08 | 0, 0.00 |
| 565.0 | Ag | 65, -21.44 | 1, -0.23 | 0, -0.01 |
| 568.8 | Au | 68, -22.17 | 3, -0.48 | 1, -0.04 |
| 582.0 | Au | 62, -20.75 | 4, -0.73 | 3, -0.08 |
| 582.6 | Ag | 65, -21.66 | 2, -0.29 | 7, -0.18 |
| 587.2 | Au | 60, -19.88 | 4, -0.73 | 5, -0.13 |
| 596.7 | Ag | 65, -22.36 | 2, -0.33 | 8, -0.21 |
| 644.0 | Ag | 79, -29.34 | 3, -0.62 | 0, -0.01 |
| 652.2 | Au | 70, -26.55 | 5, -0.97 | 4, -0.11 |
| 660.5 | Au | 66, -25.13 | 9, -1.74 | 0, -0.01 |
| 674.4 | Ag | 79, -30.52 | 1, -0.16 | 0, 0.00 |
| 675.2 | Au | 69, -26.51 | 5, -0.94 | 4, -0.12 |
| 681.2 | Ag | 67, -26.60 | 1, -0.16 | 8, -0.24 |
| 792.9 | Ag | 70, -30.82 | 0, -0.04 | 0, -0.01 |
| 803.1 | Au | 69, -30.54 | 0, -0.05 | 0, 0.00 |
| 831.0 | Ag | 73, -34.09 | 0, -0.09 | 0, 0.00 |
| 845.8 | Au | 74, -35.27 | 1, -0.20 | 0, 0.00 |
| 880.7 | Ag | 83, -41.83 | 0, -0.12 | 0, -0.02 |
| 887.9 | Au | 85, -43.09 | 1, -0.25 | 0, -0.01 |
| 895.3 | Ag | 72, -36.26 | 0, -0.07 | 0, 0.00 |
| 931.9 | Au | 81, -43.69 | 1, -0.34 | 0, -0.01 |
| 968.8 | Ag | 85, -47.27 | 0, -0.10 | 1, -0.03 |
| 971.9 | Au | 84, -46.53 | 1, -0.17 | 1, -0.03 |
| 983.1 | Ag | 93, -52.17 | 0, -0.05 | 0, 0.00 |
| 1024.0 | Au | 73, -41.86 | 0, -0.13 | 0, 0.00 |
| 1070.8 | Au | 72, -42.68 | 0, -0.07 | 0, 0.00 |
| 1077.6 | Ag | 68, -40.61 | 0, -0.02 | 0, -0.01 |
| 1092.7 | Au | 74, -45.28 | 0, -0.07 | 0, 0.00 |
| 1103.7 | Ag | 74, -46.07 | 0, -0.02 | 0, -0.01 |
| 1130.1 | Au | 76, -48.21 | 0, -0.06 | 0, -0.01 |
| 1153.3 | Ag | 69, -44.62 | 0, -0.04 | 0, 0.00 |
| 1232.3 | Ag | 61, -42.23 | 0, 0.00 | 0, 0.00 |
| 1234.6 | Au | 60, -41.70 | 0, -0.07 | 0, 0.00 |
| 1244.7 | Au | 59, -41.35 | 0, -0.03 | 0, 0.00 |
| 1246.1 | Ag | 59, -41.22 | 0, -0.01 | 0, 0.00 |
| 1277.9 | Au | 56, -40.13 | 0, -0.01 | 0, 0.00 |
| 1292.9 | Ag | 55, -40.10 | 0, -0.01 | 0, 0.00 |

For a small change of mass, or a mode that the element dominates, and unless the mode mixes with a near one of its own symmetry, a shift is close to ω[√(1 − s(1 − m/m′)) − 1], where m and m′ are the two masses and s is the element's share of the kinetic energy. That is exact for a diatomic molecule, and for any mode to first order in the change of mass. For the mode at 983 cm⁻¹ (Ag) with ¹⁸O that is 983.1 × [√(1 − 0.926 × 0.1111) − 1] = -51.97 cm⁻¹, against -52.17 from the whole matrix. The shifts are harmonic, and leave out the change of volume and the disorder of a mixture of isotopes.

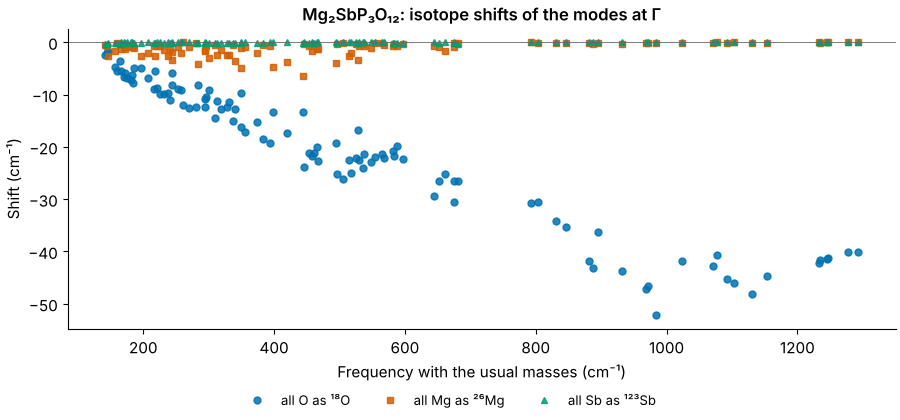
How far each real mode at Γ of polymorph F1 of Mg2SbP3O12 moves when all atoms of one element are given another isotope's mass.
